# The vibrations of K6Rb6Tl6Hg7Au7F32

The nominal charges in K6Rb6Tl6Hg7Au7F32 are K +1, Rb +1, Tl +1, Hg +1, Au +1 and F -1. These are the harmonic vibrations of its low states, in a learned interatomic potential.

## S1, at 0.0 meV/atom

Harmonic phonons, in a supercell of 128 atoms: the mean frequency is 4.85 THz and the highest 14.30 THz.
At the few wave vectors tested for instability, no mode lies below 0.3i THz.
The zero-point energy is 30.1 meV/atom. The vibrational free energy is -36.9 meV/atom at 300 K and -373.7 at 900 K, with entropies of 4.64 and 7.84 k per atom.

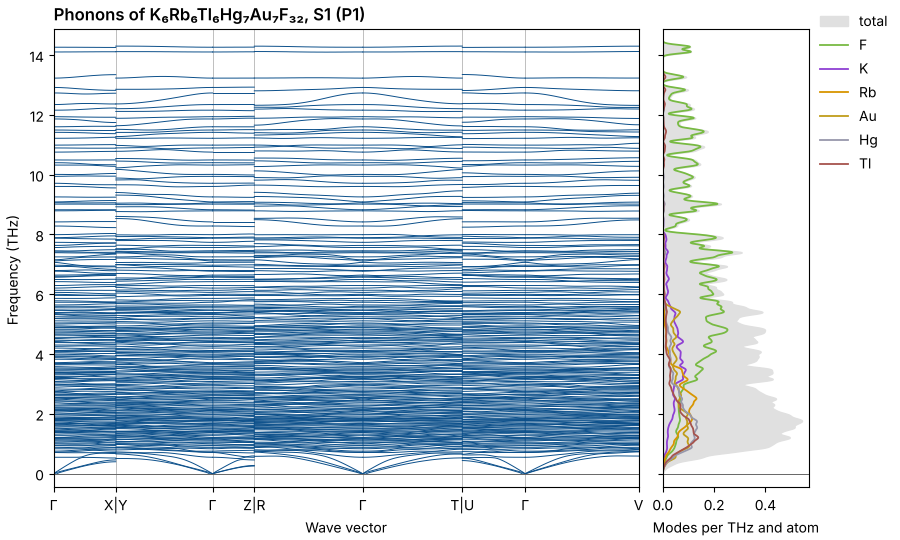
The phonon dispersion of S1, the lowest state, and its density of states by element, from finite displacements in a supercell of 1024 atoms in the learned potential, with no splitting of longitudinal and transverse optical modes at Γ. No branch is imaginary. The top tenth of the frequency range, which ends near 14.3 THz, is 95% F by kinetic energy, and the lowest 15% of the modes are 27% Hg, 25% Tl and 22% Au.

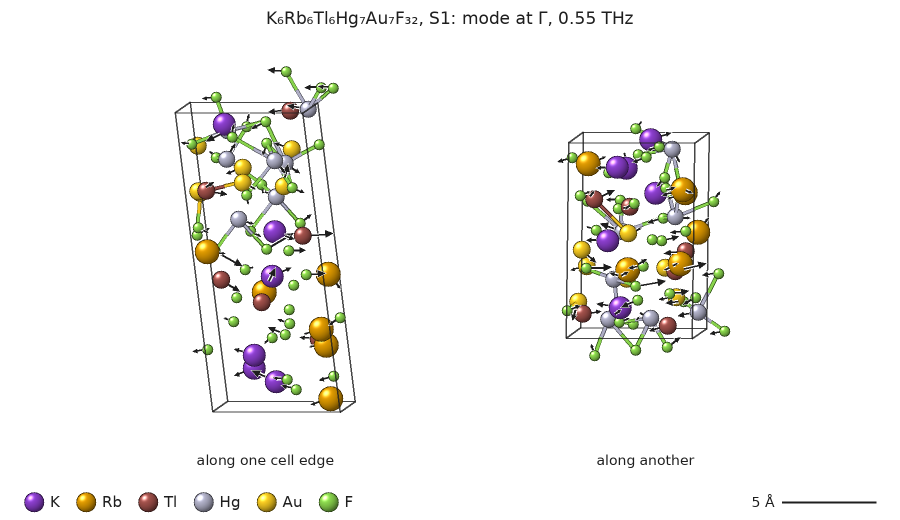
The lowest optical mode at Γ, in S1: 0.55 THz (18 cm⁻¹). By kinetic energy it is 35% Tl, 23% Au, 22% Hg and 10% F. The arrows give the atoms' displacements, much enlarged and seen along two edges of the cell. Those under 15% of the largest are left out.

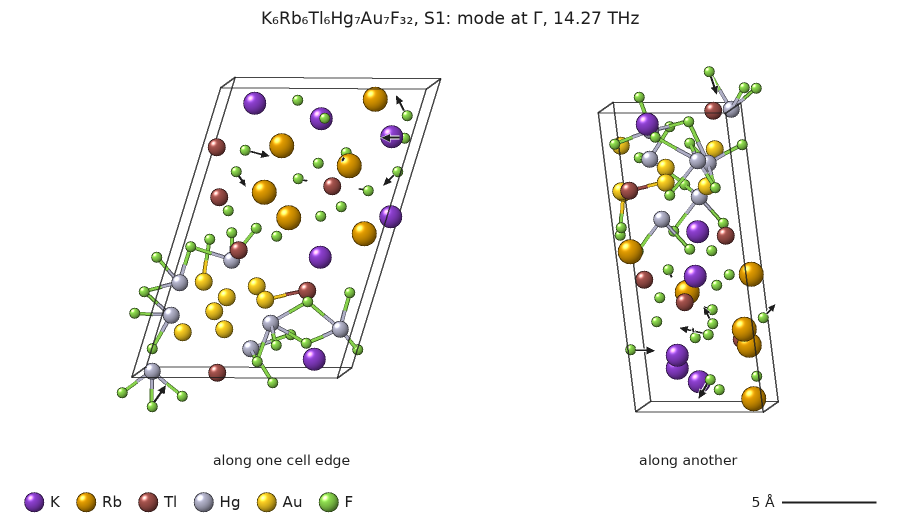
The highest mode at Γ, in S1: 14.27 THz (476 cm⁻¹). By kinetic energy it is 99% F. The arrows give the atoms' displacements, much enlarged and seen along two edges of the cell. Those under 15% of the largest are left out.

## S36, at +2.2 meV/atom

Harmonic phonons, in a supercell of 128 atoms: the mean frequency is 4.85 THz and the highest 14.30 THz.
At the few wave vectors tested for instability, no mode lies below 0.3i THz.
The zero-point energy is 30.1 meV/atom. The vibrational free energy is -37.5 meV/atom at 300 K and -375.6 at 900 K, with entropies of 4.66 and 7.87 k per atom.

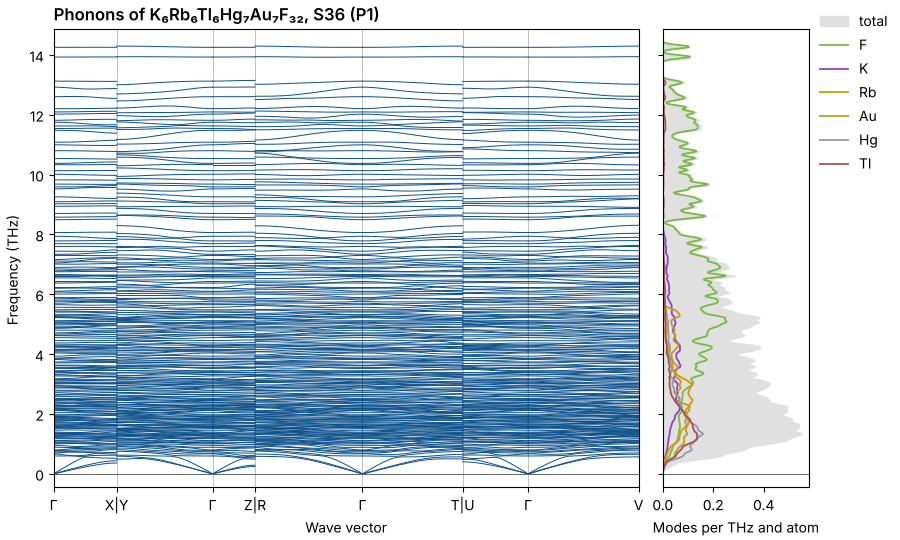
The phonon dispersion of S36, at +2.2 meV/atom, and its density of states by element, from finite displacements in a supercell of 1024 atoms in the learned potential, with no splitting of longitudinal and transverse optical modes at Γ. No branch is imaginary. The top tenth of the frequency range, which ends near 14.3 THz, is 95% F by kinetic energy, and the lowest 15% of the modes are 29% Hg, 24% Tl and 18% Au.

## S48, at +2.6 meV/atom

Harmonic phonons, in a supercell of 128 atoms: the mean frequency is 4.87 THz and the highest 14.70 THz.
This small supercell only interpolates most wave vectors, so imaginary modes in it are weak evidence of instability. They came out at q = (0.5, 0, 0), 0.32i THz (its cell is too large to follow).
The zero-point energy is 30.2 meV/atom. The vibrational free energy is -37.2 meV/atom at 300 K and -374.7 at 900 K, with entropies of 4.65 and 7.86 k per atom.

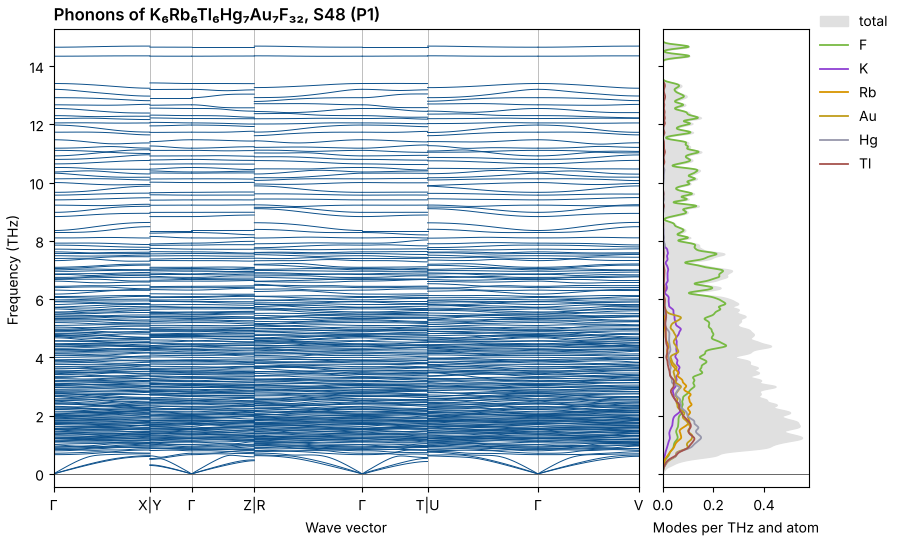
The phonon dispersion of S48, at +2.6 meV/atom, and its density of states by element, from finite displacements in a supercell of 1024 atoms in the learned potential, with no splitting of longitudinal and transverse optical modes at Γ. No branch is imaginary. The search's smaller supercell had given 0.32i THz at q = (0.5, 0, 0), which this one doesn't bear out. The top tenth of the frequency range, which ends near 14.7 THz, is 95% F by kinetic energy, and the lowest 15% of the modes are 27% Hg, 23% Tl and 22% Au.
